# Local structure and the atoms' vibrations: KGdAl8O14, polymorph F1

The nominal charges in KGdAl8O14 are K +1, Gd +3, Al +3 and O -2.

The phonons here are calculated in the learned interatomic potential that was used for the structure search.

Total scattering and X-ray absorption fine structure see distances between atoms, blurred by vibration. Neighbours tend to move together, so the blur is less than their separate motions would give. For two atoms joined by the unit vector d, the mean square relative displacement is σ² = d·U₁·d + d·U₂·d − 2⟨(d·u₁)(d·u₂)⟩, where U is an atom's own mean square displacement and the last term is summed over all the phonons with their phases.

Polymorph F1's values are those of ordering F1-1 (P2_1/m, 48 atoms) alone. It stands for 100% of the weight at 300 K, which is its own and that of any other orderings that weren't calculated and are assigned to it. It is periodic, so disorder among the sites isn't included.

## Polymorph F1

The phonons are the learned potential's, from a supercell of 3456 atoms and a mesh of 12×6×4 wave vectors. Distances are those of its static structure, with no thermal expansion.

### Near contacts

Each row is a set of contacts that symmetry makes equal, in the first shell of its two elements. Two elements are listed if their shortest distance is within 1.25 times the larger of their nearest-neighbour distances. A shell ends at the widest gap in their distances that begins within 1.35 times the shortest. σ² is in Å². The last column is the share of the two atoms' separate motion at 300 K that their moving together removes.

| Pair | Length (Å) | In the primitive cell | σ² at 20 K | σ² at 100 K | σ² at 200 K | σ² at 300 K | σ² at 450 K | σ² at 600 K | Correlation |
| --- | --- | --- | --- | --- | --- | --- | --- | --- | --- |
| Al–O | 1.740 | 4 | 0.0021 | 0.0021 | 0.0022 | 0.0023 | 0.0027 | 0.0032 | 60% |
| Al–O | 1.741 | 4 | 0.0022 | 0.0022 | 0.0022 | 0.0023 | 0.0027 | 0.0031 | 67% |
| Al–O | 1.743 | 4 | 0.0021 | 0.0021 | 0.0022 | 0.0023 | 0.0027 | 0.0032 | 61% |
| Al–O | 1.746 | 4 | 0.0022 | 0.0022 | 0.0022 | 0.0024 | 0.0027 | 0.0032 | 67% |
| Al–O | 1.747 | 4 | 0.0022 | 0.0022 | 0.0022 | 0.0024 | 0.0027 | 0.0032 | 66% |
| Al–O | 1.765 | 4 | 0.0023 | 0.0023 | 0.0024 | 0.0025 | 0.0029 | 0.0035 | 67% |
| Al–O | 1.772 | 4 | 0.0023 | 0.0024 | 0.0024 | 0.0026 | 0.0031 | 0.0036 | 63% |
| Al–O | 1.781 | 4 | 0.0024 | 0.0024 | 0.0025 | 0.0027 | 0.0031 | 0.0037 | 63% |
| Al–O | 1.848 | 4 | 0.0028 | 0.0028 | 0.0029 | 0.0033 | 0.0040 | 0.0048 | 53% |
| Al–O | 1.859 | 4 | 0.0028 | 0.0029 | 0.0030 | 0.0034 | 0.0041 | 0.0050 | 51% |
| Al–O | 1.861 | 4 | 0.0029 | 0.0029 | 0.0031 | 0.0035 | 0.0043 | 0.0053 | 53% |
| Al–O | 1.875 | 4 | 0.0029 | 0.0030 | 0.0032 | 0.0036 | 0.0044 | 0.0054 | 49% |
| Al–O | 1.905 | 4 | 0.0032 | 0.0032 | 0.0036 | 0.0041 | 0.0052 | 0.0065 | 44% |
| Al–O | 1.907 | 4 | 0.0033 | 0.0033 | 0.0037 | 0.0043 | 0.0054 | 0.0068 | 42% |
| Al–O | 1.909 | 4 | 0.0032 | 0.0032 | 0.0035 | 0.0041 | 0.0052 | 0.0064 | 44% |
| Al–O | 1.915 | 4 | 0.0035 | 0.0036 | 0.0040 | 0.0048 | 0.0062 | 0.0078 | 45% |
| Al–O | 1.927 | 4 | 0.0034 | 0.0035 | 0.0038 | 0.0045 | 0.0057 | 0.0072 | 43% |
| Al–O | 1.928 | 4 | 0.0035 | 0.0036 | 0.0040 | 0.0047 | 0.0061 | 0.0076 | 39% |
| Al–O | 1.930 | 4 | 0.0035 | 0.0036 | 0.0040 | 0.0047 | 0.0061 | 0.0077 | 41% |
| Al–O | 1.966 | 4 | 0.0038 | 0.0040 | 0.0047 | 0.0057 | 0.0076 | 0.0097 | 35% |
| K–O | 2.718 | 4 | 0.0050 | 0.0056 | 0.0076 | 0.0101 | 0.0142 | 0.0185 | 24% |
| K–O | 2.720 | 4 | 0.0051 | 0.0057 | 0.0078 | 0.0104 | 0.0147 | 0.0191 | 22% |
| K–O | 2.755 | 4 | 0.0054 | 0.0061 | 0.0085 | 0.0115 | 0.0163 | 0.0213 | 24% |
| K–O | 2.881 | 2 | 0.0067 | 0.0081 | 0.0121 | 0.0167 | 0.0242 | 0.0318 | 13% |
| K–O | 3.115 | 2 | 0.0082 | 0.0107 | 0.0171 | 0.0242 | 0.0354 | 0.0467 | −3% |
| K–O | 3.140 | 2 | 0.0086 | 0.0118 | 0.0193 | 0.0275 | 0.0403 | 0.0533 | −10% |
| Gd–O | 2.322 | 2 | 0.0034 | 0.0036 | 0.0045 | 0.0058 | 0.0079 | 0.0102 | 52% |
| Gd–O | 2.571 | 4 | 0.0042 | 0.0056 | 0.0084 | 0.0117 | 0.0168 | 0.0220 | 5% |
| Gd–O | 2.592 | 2 | 0.0075 | 0.0124 | 0.0215 | 0.0311 | 0.0460 | 0.0609 | −9% |
| Gd–O | 2.601 | 4 | 0.0045 | 0.0064 | 0.0100 | 0.0141 | 0.0204 | 0.0268 | −1% |
| Gd–O | 2.638 | 4 | 0.0044 | 0.0057 | 0.0087 | 0.0120 | 0.0174 | 0.0228 | 12% |
| Gd–O | 2.769 | 2 | 0.0108 | 0.0211 | 0.0386 | 0.0568 | 0.0844 | 0.1122 | −37% |
| K–Al | 3.261 | 4 | 0.0041 | 0.0049 | 0.0071 | 0.0098 | 0.0140 | 0.0183 | 25% |
| K–Al | 3.282 | 4 | 0.0038 | 0.0041 | 0.0055 | 0.0073 | 0.0103 | 0.0134 | 28% |
| K–Al | 3.306 | 4 | 0.0044 | 0.0055 | 0.0084 | 0.0117 | 0.0168 | 0.0221 | 22% |
| K–Al | 3.340 | 4 | 0.0045 | 0.0057 | 0.0086 | 0.0120 | 0.0174 | 0.0228 | 20% |
| K–Al | 4.161 | 4 | 0.0044 | 0.0054 | 0.0080 | 0.0111 | 0.0160 | 0.0210 | 14% |
| K–Al | 4.221 | 4 | 0.0044 | 0.0054 | 0.0080 | 0.0111 | 0.0159 | 0.0209 | 13% |
| K–Al | 4.243 | 4 | 0.0043 | 0.0051 | 0.0075 | 0.0103 | 0.0148 | 0.0194 | 14% |

Where a shell is narrow, a measurement sees its thermal σ² and the static variance of its lengths added together. By kind, and split at any gap of over 0.2 Å, these are:

| Pair | Contacts in the primitive cell | Mean length (Å) | Static variance (Å²) | Thermal σ² at 20 K (Å²) | At 300 K | Range of lengths (Å) | Range of σ² at 300 K |
| --- | --- | --- | --- | --- | --- | --- | --- |
| Al–O | 80 | 1.843 | 0.0060 | 0.0028 | 0.0035 | 1.740 to 1.966 | 0.0023 to 0.0057 |
| K–O from 2.72 Å | 14 | 2.752 | 0.0030 | 0.0054 | 0.0115 | 2.718 to 2.881 | 0.0101 to 0.0167 |
| K–O from 3.12 Å | 4 | 3.128 | 0.0002 | 0.0084 | 0.0259 | 3.115 to 3.140 | 0.0242 to 0.0275 |
| Gd–O from 2.32 Å | 2 | 2.322 | 0.0000 | 0.0034 | 0.0058 | 2.322 to 2.322 | 0.0058 to 0.0058 |
| Gd–O from 2.57 Å | 16 | 2.623 | 0.0036 | 0.0056 | 0.0204 | 2.571 to 2.769 | 0.0117 to 0.0568 |
| K–Al from 3.26 Å | 16 | 3.297 | 0.0009 | 0.0042 | 0.0102 | 3.261 to 3.340 | 0.0073 to 0.0120 |
| K–Al from 4.16 Å | 12 | 4.208 | 0.0012 | 0.0044 | 0.0108 | 4.161 to 4.243 | 0.0103 to 0.0111 |

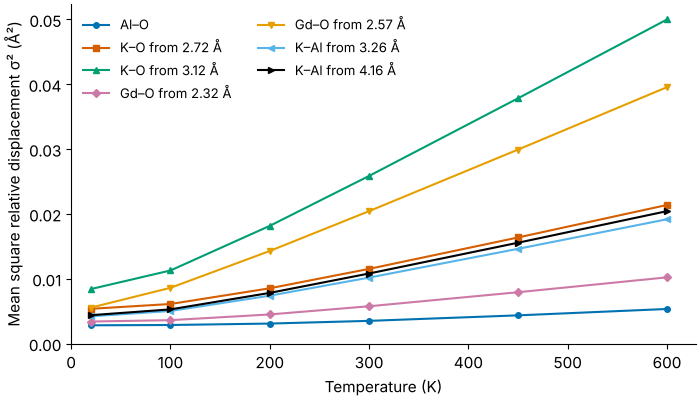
The mean σ² of each kind of near contact in F1. A stiff bond has a small value that rises slowly.

### Pair distribution

Every pair within 13.5 Å adds a Gaussian of variance σ² at its distance. With ρᵢⱼ(r) the pairs of two elements per Å and per atom, each counted from both of its atoms, ρ the atoms per Å³ and w an element's weight, G(r) = Σ wᵢ·wⱼ·ρᵢⱼ(r)/(⟨w⟩²·r) − 4πr·ρ. Here ρ = 1/10.930. For X-rays w is taken as the atomic number, and for neutrons it is the natural element's scattering length in pymatgen's table. At 300 K, in 1/Å²:

| r (Å) | X-rays | neutrons |
| --- | --- | --- |
| 1.20 | −1.38 | −1.38 |
| 1.30 | −1.49 | −1.49 |
| 1.40 | −1.61 | −1.61 |
| 1.50 | −1.72 | −1.72 |
| 1.60 | −1.80 | −1.79 |
| 1.70 | 0.49 | 1.01 |
| 1.80 | 2.05 | 2.94 |
| 1.90 | 1.74 | 2.58 |
| 2.00 | −0.85 | −0.54 |
| 2.10 | −2.28 | −2.26 |
| 2.20 | −2.30 | −2.42 |
| 2.30 | −1.87 | −2.28 |
| 2.40 | −1.64 | −2.08 |
| 2.50 | −0.34 | 0.02 |
| 2.60 | 1.49 | 3.72 |
| 2.70 | 1.86 | 5.36 |
| 2.80 | 1.50 | 4.91 |
| 2.90 | −0.97 | 1.33 |
| 3.00 | −1.04 | 0.13 |
| 3.10 | 2.00 | 0.05 |
| 3.20 | 5.07 | 0.29 |
| 3.30 | 3.69 | −0.45 |
| 3.40 | 0.93 | −0.89 |
| 3.50 | −1.78 | −1.69 |
| 3.60 | −3.47 | −3.03 |
| 3.70 | −3.64 | −2.73 |
| 3.80 | −3.03 | −1.83 |
| 3.90 | −2.37 | −2.12 |
| 4.00 | −1.32 | −1.61 |
| 4.10 | −0.01 | −0.54 |
| 4.20 | 1.40 | 0.29 |
| 4.30 | 1.94 | 1.58 |
| 4.40 | 0.01 | 0.78 |
| 4.50 | −0.99 | −0.24 |
| 4.60 | −0.36 | 0.03 |
| 4.70 | 1.99 | 2.30 |
| 4.80 | 5.29 | 5.62 |
| 4.90 | 3.78 | 3.95 |
| 5.00 | −0.39 | 0.24 |
| 5.10 | −2.84 | −1.29 |
| 5.20 | −3.43 | −1.47 |
| 5.30 | −3.44 | −2.25 |
| 5.40 | −2.62 | −2.64 |
| 5.50 | −0.91 | −1.99 |
| 5.60 | 0.50 | −1.04 |
| 5.70 | 3.27 | 0.44 |
| 5.80 | 5.87 | 1.50 |
| 5.90 | 4.88 | 0.95 |
| 6.00 | 1.61 | −0.47 |
| 6.10 | −0.63 | −1.03 |
| 6.20 | −0.95 | −0.72 |
| 6.30 | −1.20 | −0.73 |
| 6.40 | −1.23 | −0.12 |
| 6.50 | −1.39 | 0.90 |
| 6.60 | −3.29 | −0.68 |
| 6.70 | −4.18 | −2.10 |
| 6.80 | −3.81 | −2.10 |
| 6.90 | −2.09 | −0.85 |
| 7.00 | 0.85 | 1.32 |
| 7.10 | 2.03 | 2.53 |
| 7.20 | 1.40 | 3.01 |
| 7.30 | 1.58 | 3.09 |
| 7.40 | 2.36 | 2.68 |
| 7.50 | 2.56 | 1.33 |
| 7.60 | 1.30 | −0.16 |
| 7.70 | −1.58 | −1.10 |
| 7.80 | −3.39 | −1.90 |
| 7.90 | −3.13 | −2.59 |
| 8.00 | −1.48 | −2.63 |

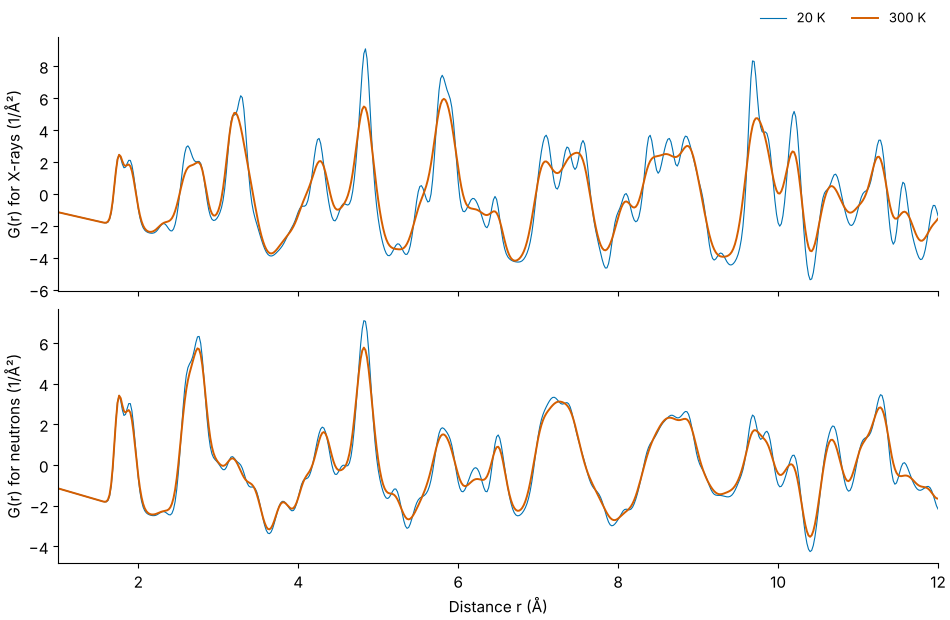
The reduced pair distribution function of F1 at 20 and 300 K, weighted for X-rays and for neutrons. The peaks' widths come from harmonic vibration alone, with no instrument's blur.

### Kinetic energies and isotopes

An atom's kinetic energy K is half of its share of every mode's energy, and its mean force constant is its mass times its mean square angular frequency. K exceeds the classical 3kT/2 by an amount that, when hot, goes as the force constant over the mass, so among one element's sites the stiffest draws the heavy isotopes most. Modes too soft to count elsewhere are given their classical energy here. For a nominal isotope one unit heavier than the element's mean mass m, whether or not it has one, ln β = (K/kT − 3/2)/(m + 1), to first order in the mass. For the first site below at 300 K that is (58.677/25.852 − 1.5)/(16.00 + 1) = 45.28×10⁻³. Between two phases at equilibrium the difference of their 1000 ln β is the vibrational part of the fractionation, per thousand. In the heaviest elements the nucleus's size matters more.

| Element | Atoms | Nearest neighbour (Å) | K at 20 K (meV) | K at 300 K | K at 600 K | Force constant (N/m) | 1000 ln β at 300 K | At 600 K |
| --- | --- | --- | --- | --- | --- | --- | --- | --- |
| O | 2 | 1.743 | 45.739 | 58.677 | 89.049 | 310 | 45.28 | 13.08 |
| O | 4 | 1.747 | 48.588 | 58.960 | 88.788 | 297 | 45.93 | 12.78 |
| O | 4 | 1.746 | 50.003 | 60.152 | 89.531 | 318 | 48.64 | 13.63 |
| O | 4 | 1.741 | 49.233 | 59.655 | 89.236 | 310 | 47.51 | 13.29 |
| O | 2 | 1.740 | 41.620 | 57.269 | 88.373 | 294 | 42.08 | 12.31 |
| O | 4 | 1.772 | 48.328 | 58.730 | 88.627 | 293 | 45.40 | 12.60 |
| O | 4 | 1.765 | 46.372 | 57.374 | 87.828 | 271 | 42.32 | 11.69 |
| O | 4 | 1.781 | 47.250 | 57.823 | 88.069 | 277 | 43.34 | 11.96 |
| Al | 4 | 1.743 | 46.263 | 57.858 | 88.237 | 478 | 26.38 | 7.38 |
| Al | 4 | 1.859 | 40.621 | 53.283 | 85.388 | 345 | 20.05 | 5.41 |
| Al | 4 | 1.740 | 46.082 | 57.746 | 88.170 | 475 | 26.22 | 7.34 |
| Al | 4 | 1.848 | 40.536 | 53.237 | 85.364 | 344 | 19.99 | 5.40 |
| K | 2 | 2.718 | 14.593 | 40.822 | 78.595 | 65 | 1.97 | 0.50 |
| Gd | 2 | 2.322 | 9.584 | 39.922 | 78.149 | 150 | 0.28 | 0.07 |

## Limits

As a test, six supercells were drawn from the harmonic phonons' own distribution of displacements, with zero-point motion. This is the rms force that the harmonic constants miss in them, as a share of the whole, at the first of 100, 300 and 600 K where it passes 40%. The test's supercell is smaller than the phonons', and has harmonic constants of its own. A large share need not shift an element's mean frequency much.

| T (K) | All atoms of F1 | O | Al | K | Gd |
| --- | --- | --- | --- | --- | --- |
| 600 | 38% | 37% | 26% | 34% | 83% |

The motion is harmonic, so the peaks are symmetric. These values have no error bar of their own. The potential has no spins, so magnetic order, its heat capacity and its coupling to the lattice are left out. For Gd in F1 83% of the rms force isn't harmonic at 600 K, so that element's motion is rough from there. No separate long-range electric term is added to the phonons, so the splitting of longitudinal from transverse optical modes is missing at Γ and rough near it. Neutrons are strongly absorbed by natural Gd, and that absorption is left out.
